# Inelastic neutron scattering: Al3Co2Cu9B2P2Cl36, polymorph S399

The nominal charges in Al3Co2Cu9B2P2Cl36 are Al +3, Co +3, Cu +1, B +3, P +3 and Cl -1.

The phonons here are calculated in the learned interatomic potential that was used for the structure search.

A neutron that creates a phonon loses that phonon's energy, so the scattering at each momentum transfer Q maps the spectrum. For one mode of angular frequency ω and eigenvector e, the strength is |Σ b·exp(−Q·U·Q/2)·(Q·e)/√m|²·(n + 1)·ħ/(2ω). Σ runs over the primitive cell's N atoms, b is the natural element's coherent scattering length in pymatgen's table, U the atom's mean square displacement, m its mass and n the mode's occupation. The dynamical matrix is taken at Q with the atoms' positions in its phases, so e already holds the phase factor through which the atoms interfere. S(Q, E) is the sum of the strengths in an energy bin, averaged over the directions of Q, and divided by N and by the bin's width. Modes under 0.1 THz are left out.

## Polymorph S399

The phonons are the learned potential's, from a supercell of 324 atoms. In each of 40 shells of Q, 0.25 1/Å thick, 100 vectors were drawn at random. The table gives S(Q, E) in thousandths of fm² per meV and atom, averaged over ranges of Q in 1/Å. Empty rows are skipped. Below the optical modes the scattering comes from few of the vectors, and is the least sure. Warming fills the low modes, but its thermal factor also weakens every one-phonon line, so the warm spectrum can lie under the cold one at high energies.

| Energy (meV) | 20 K, Q 0 to 2 | 20 K, Q 2 to 4 | 20 K, Q 4 to 6 | 20 K, Q 6 to 8 | 20 K, Q 8 to 10 | 300 K, Q 2 to 10 |
| --- | --- | --- | --- | --- | --- | --- |
| 0.0 to 2.6 | 19.1 | 177.1 | 424.8 | 806.8 | 982.2 | 1043.6 |
| 2.6 to 5.3 | 35.8 | 348.5 | 778.1 | 1312.1 | 1773.4 | 1087.3 |
| 5.3 to 7.9 | 28.7 | 276.9 | 624.9 | 1044.2 | 1415.0 | 647.0 |
| 7.9 to 10.5 | 21.4 | 183.3 | 423.5 | 722.2 | 995.4 | 374.0 |
| 10.5 to 13.1 | 10.1 | 75.7 | 180.1 | 309.2 | 424.1 | 141.2 |
| 13.1 to 15.8 | 9.5 | 65.8 | 158.9 | 280.2 | 379.6 | 106.6 |
| 15.8 to 18.4 | 4.3 | 25.5 | 67.4 | 119.0 | 157.3 | 42.3 |
| 18.4 to 21.0 | 4.5 | 30.9 | 76.1 | 137.1 | 191.1 | 47.8 |
| 21.0 to 23.6 | 5.5 | 34.4 | 83.9 | 146.1 | 200.0 | 40.4 |
| 23.6 to 26.3 | 4.3 | 25.4 | 63.6 | 112.6 | 153.1 | 31.0 |
| 26.3 to 28.9 | 2.1 | 11.7 | 30.6 | 50.6 | 72.3 | 14.7 |
| 28.9 to 31.5 | 4.2 | 25.9 | 65.5 | 111.2 | 150.7 | 26.3 |
| 31.5 to 34.1 | 3.2 | 21.6 | 54.1 | 94.5 | 122.7 | 20.0 |
| 34.1 to 36.8 | 2.0 | 11.5 | 30.6 | 53.2 | 70.6 | 13.2 |
| 36.8 to 39.4 | 2.5 | 12.3 | 33.7 | 55.5 | 76.5 | 12.8 |
| 39.4 to 42.0 | 2.0 | 8.0 | 25.0 | 41.9 | 53.6 | 8.9 |
| 42.0 to 44.7 | 1.5 | 7.2 | 18.5 | 33.4 | 47.6 | 8.7 |
| 49.9 to 52.5 | 0.6 | 2.3 | 5.8 | 9.8 | 14.3 | 2.6 |
| 52.5 to 55.2 | 0.2 | 2.3 | 5.1 | 7.6 | 10.5 | 1.3 |
| 55.2 to 57.8 | 0.5 | 1.9 | 4.8 | 8.1 | 11.3 | 1.1 |
| 57.8 to 60.4 | 1.0 | 4.0 | 11.9 | 18.0 | 24.3 | 3.3 |
| 60.4 to 63.0 | 0.6 | 2.5 | 8.5 | 12.7 | 17.4 | 3.1 |
| 63.0 to 65.7 | 0.6 | 2.6 | 8.8 | 12.1 | 17.9 | 2.8 |
| 65.7 to 68.3 | 0.4 | 1.7 | 5.5 | 7.6 | 11.3 | 1.3 |
| 78.8 to 81.4 | 0.2 | 1.2 | 3.3 | 5.5 | 8.2 | 1.6 |
| 81.4 to 84.1 | 0.3 | 1.7 | 4.9 | 6.5 | 11.6 | 1.1 |
| 84.1 to 86.7 | 0.1 | 0.6 | 1.7 | 2.5 | 4.4 | 0.4 |
| 86.7 to 89.3 | 0.2 | 1.3 | 3.2 | 5.3 | 8.7 | 1.6 |
| 89.3 to 91.9 | 0.0 | 0.2 | 0.4 | 0.5 | 0.8 | 0.2 |
| 91.9 to 94.6 | 0.2 | 1.2 | 2.8 | 4.2 | 7.6 | 1.2 |
| 115.6 to 118.2 | 0.2 | 1.1 | 2.1 | 3.9 | 5.1 | 0.4 |
| 120.8 to 123.5 | 0.2 | 1.0 | 2.0 | 3.6 | 4.2 | 0.3 |

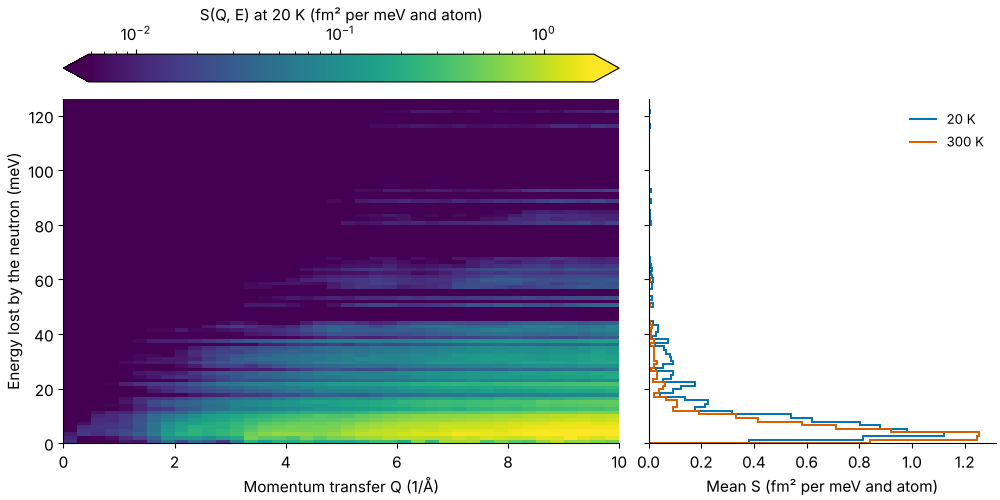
The coherent one-phonon scattering by a powder of S399 at 20 K (left, on a logarithmic scale), and its mean over Q from 2 to 10 1/Å at two temperatures (right). The speckle comes from sampling 100 vectors in each shell of Q.

These are the peaks of the mean spectrum at 20 K. A peak is a bin, 1.31 meV wide, that stands over three combined standard errors above the dip between it and any higher one. The search starts after the first bin that lies wholly above 0.1 THz, and at most the ten highest are listed.

| Energy (meV) | THz | S (fm² per meV and atom) | Standard error of S over ten batches of directions |
| --- | --- | --- | --- |
| 3.3 | 0.79 | 1.1234 | ±0.0042 |
| 15.1 | 3.65 | 0.2271 | ±0.0032 |
| 21.7 | 5.24 | 0.1779 | ±0.0018 |
| 25.6 | 6.19 | 0.0925 | ±0.0015 |
| 29.6 | 7.15 | 0.0922 | ±0.0007 |
| 37.4 | 9.05 | 0.0751 | ±0.0006 |
| 41.4 | 10.00 | 0.0363 | ±0.0006 |
| 50.6 | 12.23 | 0.0161 | ±0.0002 |
| 53.2 | 12.86 | 0.0128 | ±0.0003 |
| 59.8 | 14.45 | 0.0152 | ±0.0002 |

## Limits

As a test, six supercells were drawn from the harmonic phonons' own distribution of displacements, with zero-point motion. This is the rms force that the harmonic constants miss in them, as a share of the whole, at the first of 100, 300 and 600 K where it passes 40%. A large share need not shift an element's mean frequency much.

| T (K) | All atoms of S399 | B | Al | P | Cl | Co | Cu |
| --- | --- | --- | --- | --- | --- | --- | --- |
| 300 | 62% | 28% | 25% | 29% | 64% | 35% | 87% |

The bars cover the sampling alone. Incoherent scattering, absorption, scattering by several phonons and the modes' widths are left out, as is which Q and E an instrument can reach. For these phonons DFT's structure of S399 was relaxed afresh in the learned potential, which changed it by 3.5% in volume and up to 0.32 Å in an atom's place. The phonons are those of the result, which can differ from the search's structure too. With the force constants interpolated between the supercell's own wave vectors, S399 has imaginary modes down to 0.20i THz, which are left out of any sum that meets them. At q = (0, 1/2, 0) in the conventional cell's reciprocal axes, interpolation gives 0.20i THz, and a supercell that holds that wave vector gives 0.43 THz. So that mode is an artefact of the interpolation. In S399 62% of the rms force at 300 K isn't harmonic, so its values at that temperature and above are rough. No separate long-range electric term is added to the phonons, so the splitting of longitudinal from transverse optical modes is missing at Γ and rough near it. Neutrons are strongly absorbed by natural B, and that absorption is left out. The potential has no spins, and magnetic scattering is left out.
